# The vibrations of Ba12Zr2Ti2Si3Ge3Pb2O36

The nominal charges in Ba12Zr2Ti2Si3Ge3Pb2O36 are Ba +2, Zr +4, Ti +4, Si +4, Ge +4, Pb +4 and O -2. These are the harmonic vibrations of its low states, in a learned interatomic potential.

## S1, at 0.0 meV/atom

Harmonic phonons, in a supercell of 60 atoms: the mean frequency is 10.05 THz and the highest 30.99 THz.
At the few wave vectors tested for instability, no mode lies below 0.3i THz.
On the mesh, 0.1% of the modes came out below 0.3i THz. Imaginary modes count as real in what follows.
The zero-point energy is 62.4 meV/atom. The vibrational free energy is 26.1 meV/atom at 300 K and -208.9 at 900 K, with entropies of 2.85 and 5.80 k per atom.

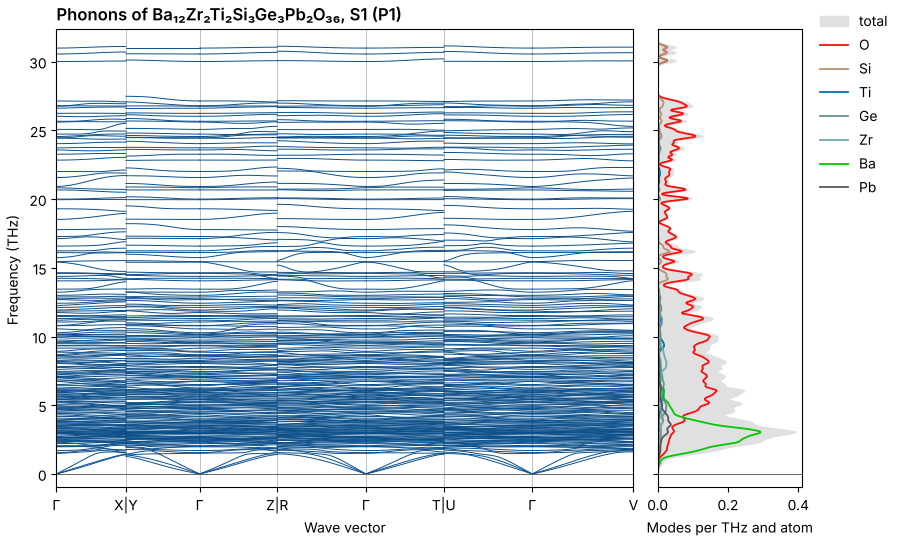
The phonon dispersion of S1, the lowest state, and its density of states by element, from finite displacements in a supercell of 480 atoms in the learned potential, with no splitting of longitudinal and transverse optical modes at Γ. No branch is imaginary. The top tenth of the frequency range, which ends near 31.2 THz, is 52% O and 48% Si by kinetic energy, and the lowest 15% of the modes are 76% Ba.

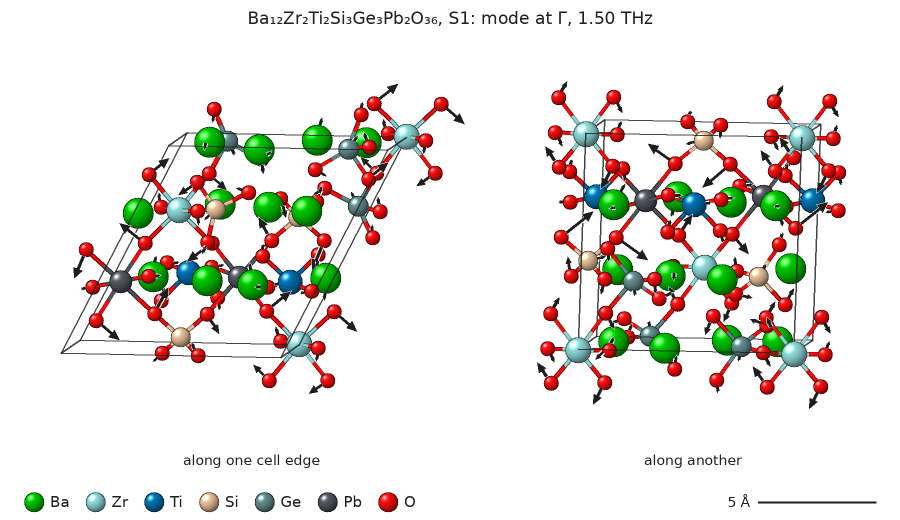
The lowest optical mode at Γ, in S1: 1.50 THz (50 cm⁻¹). By kinetic energy it is 61% O and 30% Ba. The arrows give the atoms' displacements, much enlarged and seen along two edges of the cell. Those under 15% of the largest are left out.

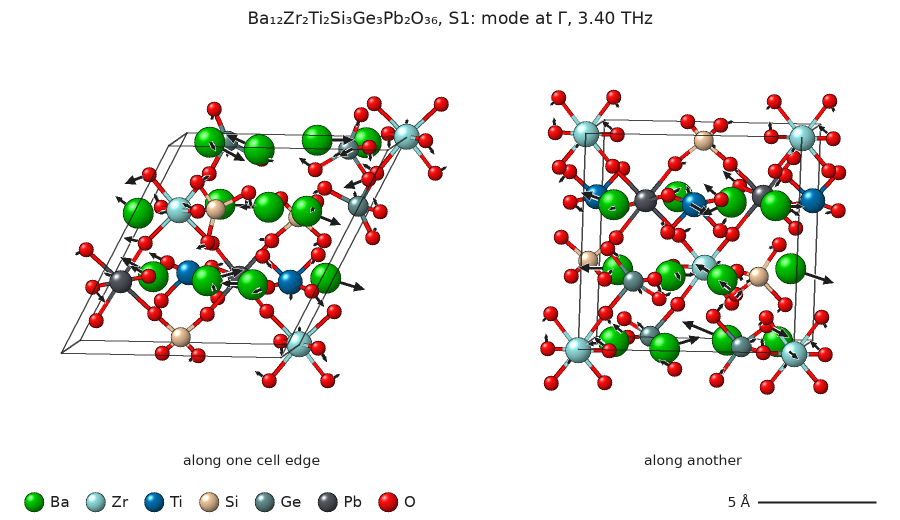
The mode at Γ in which Ba carries most of the motion, in S1: 3.40 THz (113 cm⁻¹). By kinetic energy it is 90% Ba. The arrows give the atoms' displacements, much enlarged and seen along two edges of the cell. Those under 15% of the largest are left out.

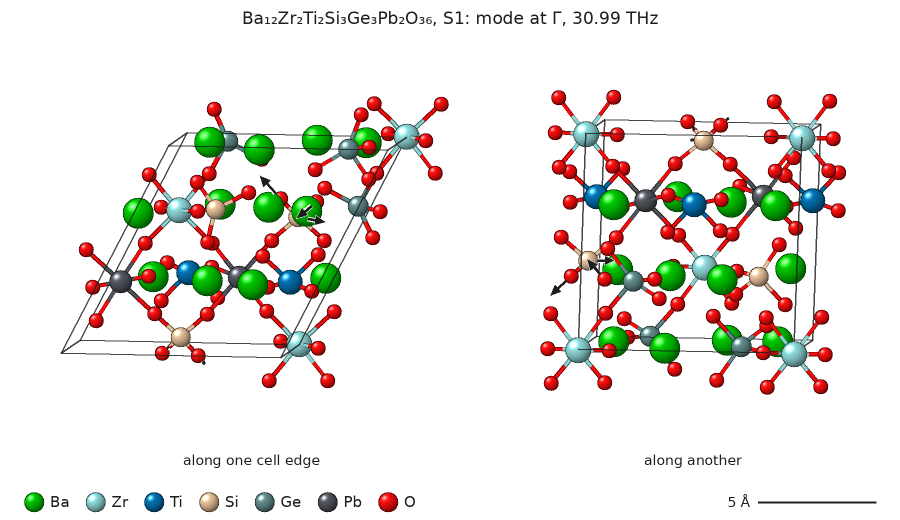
The highest mode at Γ, in S1: 30.99 THz (1034 cm⁻¹). By kinetic energy it is 51% O and 48% Si. The arrows give the atoms' displacements, much enlarged and seen along two edges of the cell. Those under 15% of the largest are left out.
